# Inelastic neutron scattering: CeTm3Ga2, polymorph S304

CeTm3Ga2 is treated as an alloy, with no charges.

The phonons here are calculated in the learned interatomic potential that was used for the structure search.

A neutron that creates a phonon loses that phonon's energy, so the scattering at each momentum transfer Q maps the spectrum. For one mode of angular frequency ω and eigenvector e, the strength is |Σ b·exp(−Q·U·Q/2)·(Q·e)/√m|²·(n + 1)·ħ/(2ω). Σ runs over the primitive cell's N atoms, b is the natural element's coherent scattering length in pymatgen's table, U the atom's mean square displacement, m its mass and n the mode's occupation. The dynamical matrix is taken at Q with the atoms' positions in its phases, so e already holds the phase factor through which the atoms interfere. S(Q, E) is the sum of the strengths in an energy bin, averaged over the directions of Q, and divided by N and by the bin's width. Modes under 0.1 THz are left out.

## Polymorph S304

The phonons are the learned potential's, from a supercell of 1584 atoms. In each of 40 shells of Q, 0.25 1/Å thick, 100 vectors were drawn at random. The table gives S(Q, E) in thousandths of fm² per meV and atom, averaged over ranges of Q in 1/Å. Empty rows are skipped. Below the optical modes the scattering comes from few of the vectors, and is the least sure. Warming fills the low modes, but its thermal factor also weakens every one-phonon line, so the warm spectrum can lie under the cold one at high energies.

| Energy (meV) | 20 K, Q 0 to 2 | 20 K, Q 2 to 4 | 20 K, Q 4 to 6 | 20 K, Q 6 to 8 | 20 K, Q 8 to 10 | 300 K, Q 2 to 10 |
| --- | --- | --- | --- | --- | --- | --- |
| 0.0 to 0.6 | 0.1 | 0.3 | 45.6 | 1.8 | 17.3 | 148.0 |
| 0.6 to 1.1 | 0.2 | 9.9 | 56.5 | 37.4 | 72.1 | 320.9 |
| 1.1 to 1.7 | 0.5 | 24.5 | 48.1 | 64.3 | 121.1 | 400.9 |
| 1.7 to 2.2 | 0.6 | 27.2 | 65.5 | 109.4 | 200.5 | 500.3 |
| 2.2 to 2.8 | 1.3 | 36.0 | 100.6 | 193.0 | 327.9 | 712.2 |
| 2.8 to 3.3 | 1.0 | 39.3 | 93.6 | 164.8 | 246.8 | 547.4 |
| 3.3 to 3.9 | 1.4 | 34.6 | 91.6 | 173.3 | 265.9 | 504.5 |
| 3.9 to 4.4 | 1.7 | 40.7 | 110.3 | 201.0 | 330.9 | 562.2 |
| 4.4 to 5.0 | 2.1 | 48.5 | 131.3 | 247.4 | 375.4 | 613.6 |
| 5.0 to 5.5 | 2.2 | 51.2 | 126.3 | 253.8 | 390.0 | 587.0 |
| 5.5 to 6.1 | 2.4 | 52.5 | 131.4 | 260.0 | 384.2 | 555.9 |
| 6.1 to 6.6 | 3.1 | 58.0 | 154.4 | 293.6 | 442.5 | 597.0 |
| 6.6 to 7.2 | 3.7 | 59.8 | 156.6 | 301.1 | 458.7 | 577.1 |
| 7.2 to 7.8 | 3.5 | 47.0 | 126.8 | 239.7 | 372.2 | 436.3 |
| 7.8 to 8.3 | 4.4 | 51.1 | 140.9 | 261.2 | 410.2 | 452.4 |
| 8.3 to 8.9 | 4.2 | 47.7 | 129.6 | 238.6 | 364.0 | 390.6 |
| 8.9 to 9.4 | 4.6 | 51.0 | 136.4 | 254.4 | 395.0 | 396.1 |
| 9.4 to 10.0 | 5.0 | 46.5 | 124.7 | 239.8 | 377.2 | 355.7 |
| 10.0 to 10.5 | 4.8 | 42.4 | 115.8 | 223.2 | 342.9 | 314.4 |
| 10.5 to 11.1 | 5.0 | 41.3 | 111.2 | 204.6 | 332.6 | 288.0 |
| 11.1 to 11.6 | 5.0 | 37.5 | 104.2 | 190.0 | 303.2 | 256.0 |
| 11.6 to 12.2 | 4.8 | 35.5 | 95.4 | 175.8 | 276.3 | 227.2 |
| 12.2 to 12.7 | 4.4 | 31.1 | 82.8 | 153.9 | 244.2 | 193.3 |
| 12.7 to 13.3 | 4.1 | 25.6 | 71.8 | 131.6 | 209.6 | 159.8 |
| 13.3 to 13.8 | 4.3 | 24.6 | 64.8 | 125.8 | 197.6 | 145.6 |
| 13.8 to 14.4 | 4.1 | 23.7 | 61.7 | 110.8 | 180.3 | 128.4 |
| 14.4 to 14.9 | 4.3 | 23.9 | 60.1 | 112.6 | 184.0 | 120.3 |
| 14.9 to 15.5 | 0.1 | 0.6 | 1.2 | 2.4 | 5.0 | 2.8 |
| 15.5 to 16.1 | 4.7 | 25.9 | 69.8 | 125.6 | 194.7 | 126.4 |
| 16.1 to 16.6 | 5.1 | 29.7 | 72.8 | 137.8 | 215.9 | 135.1 |
| 16.6 to 17.2 | 6.6 | 35.5 | 92.2 | 160.5 | 264.4 | 156.7 |
| 17.2 to 17.7 | 5.4 | 30.5 | 75.1 | 140.3 | 206.8 | 134.7 |
| 17.7 to 18.3 | 8.2 | 44.7 | 116.5 | 218.3 | 322.1 | 203.1 |
| 18.3 to 18.8 | 11.0 | 57.9 | 150.9 | 281.3 | 414.7 | 255.8 |
| 18.8 to 19.4 | 10.3 | 53.5 | 142.5 | 251.7 | 385.5 | 229.0 |
| 19.4 to 19.9 | 10.2 | 52.1 | 134.8 | 251.7 | 376.9 | 226.6 |
| 19.9 to 20.5 | 5.1 | 26.3 | 65.9 | 118.7 | 182.5 | 109.5 |
| 20.5 to 21.0 | 5.6 | 29.4 | 77.8 | 140.2 | 212.1 | 127.7 |
| 21.0 to 21.6 | 1.5 | 7.5 | 20.1 | 38.0 | 53.1 | 32.6 |

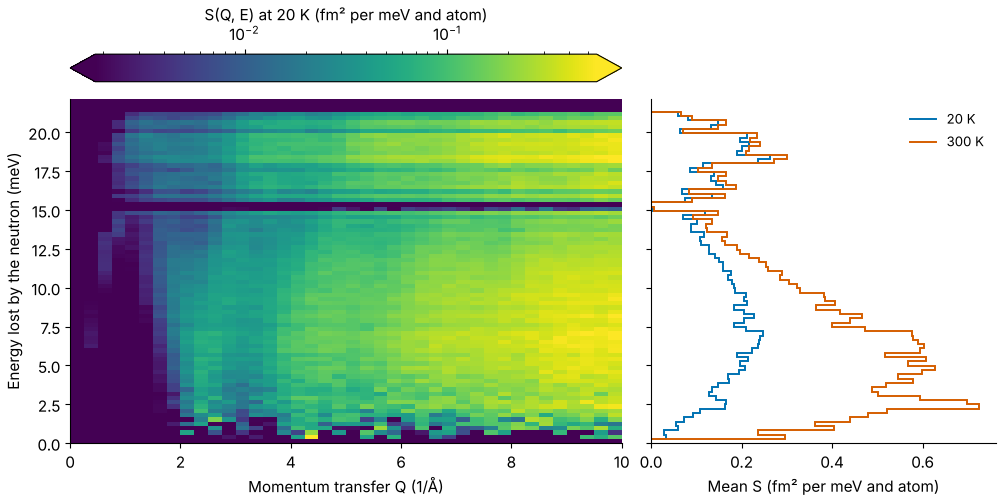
The coherent one-phonon scattering by a powder of S304 at 20 K (left, on a logarithmic scale), and its mean over Q from 2 to 10 1/Å at two temperatures (right). The speckle comes from sampling 100 vectors in each shell of Q.

These are the peaks of the mean spectrum at 20 K. A peak is a bin, 0.28 meV wide, that stands over three combined standard errors above the dip between it and any higher one. The search starts after the first bin that lies wholly above 0.1 THz, and at most the ten highest are listed.

| Energy (meV) | THz | S (fm² per meV and atom) | Standard error of S over ten batches of directions |
| --- | --- | --- | --- |
| 2.6 | 0.64 | 0.1649 | ±0.0044 |
| 5.4 | 1.31 | 0.2150 | ±0.0043 |
| 7.1 | 1.71 | 0.2467 | ±0.0032 |
| 8.2 | 1.97 | 0.2264 | ±0.0032 |
| 9.0 | 2.18 | 0.2128 | ±0.0027 |
| 16.5 | 3.98 | 0.1598 | ±0.0028 |
| 18.4 | 4.45 | 0.2635 | ±0.0027 |
| 19.2 | 4.65 | 0.2164 | ±0.0027 |
| 19.8 | 4.79 | 0.2113 | ±0.0027 |
| 20.6 | 4.99 | 0.1485 | ±0.0020 |

## Limits

As a test, six supercells were drawn from the harmonic phonons' own distribution of displacements, with zero-point motion. This is the rms force that the harmonic constants miss in them, as a share of the whole, at the first of 100, 300 and 600 K where it passes 40%. The test's supercell is smaller than the phonons', and has harmonic constants of its own. A large share need not shift an element's mean frequency much.

| T (K) | All atoms of S304 | Ga | Ce | Tm |
| --- | --- | --- | --- | --- |
| 600 | 38% | 37% | 49% | 34% |

The bars cover the sampling alone. Incoherent scattering, absorption, scattering by several phonons and the modes' widths are left out, as is which Q and E an instrument can reach. For these phonons DFT's structure of S304 was relaxed afresh in the learned potential, which changed it by 0.6% in volume and up to 0.34 Å in an atom's place. The phonons are those of the result, which can differ from the search's structure too. For Ce in S304 49% of the rms force isn't harmonic at 600 K, so that element's motion is rough from there. The potential has no spins, and magnetic scattering is left out.
